# The search for the structures of Ho2Re3H18

The nominal charges in Ho2Re3H18 are Ho +3, Re +4 and H -1. A search relaxed 31606 starts, in cells of up to 46 atoms, and found 3549 distinct states, numbered from the lowest. These energies come from a learned interatomic potential, not from DFT, and are for static structures at zero pressure. They are in meV per atom above the lowest state. A structure is given by its space group, its conventional cell in Å and degrees, and one atom of each site, with its Wyckoff position and fractional coordinates. Wave vectors and meshes refer to the primitive cell that was calculated, which isn't always the one printed. An atom's neighbours are those within 1.2 times the distance of its nearest, with each distance scaled by the two atoms' covalent radii, and any within the sum of those radii.

## The course of the search

Of the states, 6 lie within 5 meV/atom of the lowest, 85 within 10, 1154 within 25, 2389 within 50 and 3229 within 100. After the first search, 3 more lineages each began from starts of their own, and then all were merged. Before the merger the first search ended at +5.3 meV/atom, and the others at 0.0, +4.3 and +9.5. No start reached the lowest state directly: it came from changing or reordering another, so a lower state may well exist. Within 50 meV/atom of it, starts reached 2389 states, 1612 of them only once and 303 twice. By the Chao1 estimate about 4271 more in that range were missed.

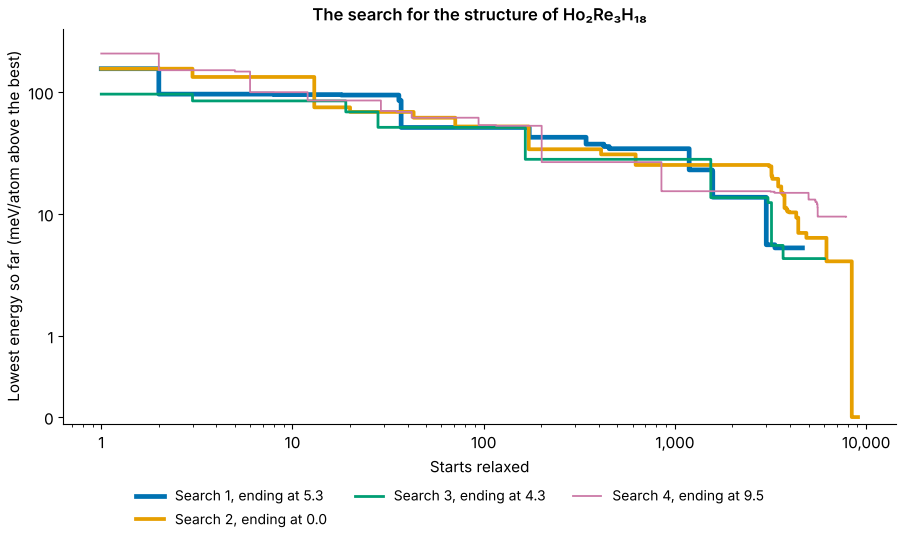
The lowest energy against the number of starts in 4 independent searches, which ended at 5.3, 0.0, 4.3 and 9.5 meV/atom above the lowest state. They were then merged, and 3,960 more starts, not shown, found nothing lower. The energy axis is linear up to 1 meV/atom and logarithmic above.

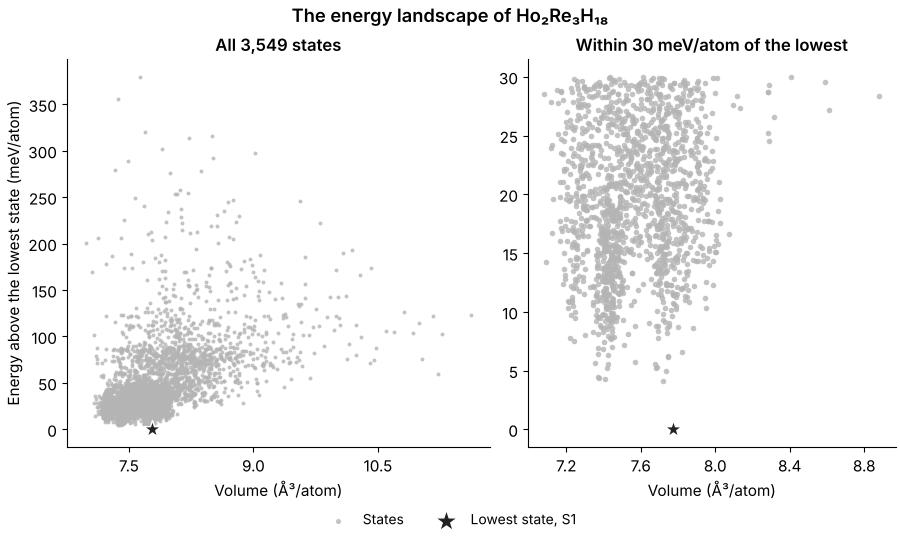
The energy and volume of the 3,549 states that the search relaxed fully, of which 1,498 lie within 30 meV/atom of the lowest. The lowest, S1, has space group C2/c and 7.77 Å³/atom. Only the lower starts were followed to the end, so high states are under-counted.

## The low-lying structures

S1, with 46 atoms in the cell that was calculated:
C2/c; a 10.216, b 7.405, c 9.629, α 90.0, β 101.0, γ 90.0
Ho 8f 0.334 0.741 0.821
Re 4e 0.500 0.105 0.750
Re 8f 0.087 0.977 0.886
H 8f 0.918 0.039 0.437
H 8f 0.554 0.300 0.368
H 8f 0.187 0.037 0.265
H 8f 0.210 0.121 0.944
H 8f 0.365 0.013 0.171
H 8f 0.566 0.232 0.909
H 8f 0.368 0.180 0.817
H 8f 0.478 0.982 0.890
H 8f 0.226 0.884 0.982
Ho has 12 H at 2.22–2.66 Å; Re has 7 or 8 H at 1.66–1.89 Å.
Volume 7.77 Å³/atom. Energy 0.0 meV/atom.
By those neighbours, the Ho polyhedra share corners and edges with one another and form a three-dimensional network; the Re polyhedra share corners and edges with one another and form chains. All the bonds between cations and anions together form a three-dimensional network.

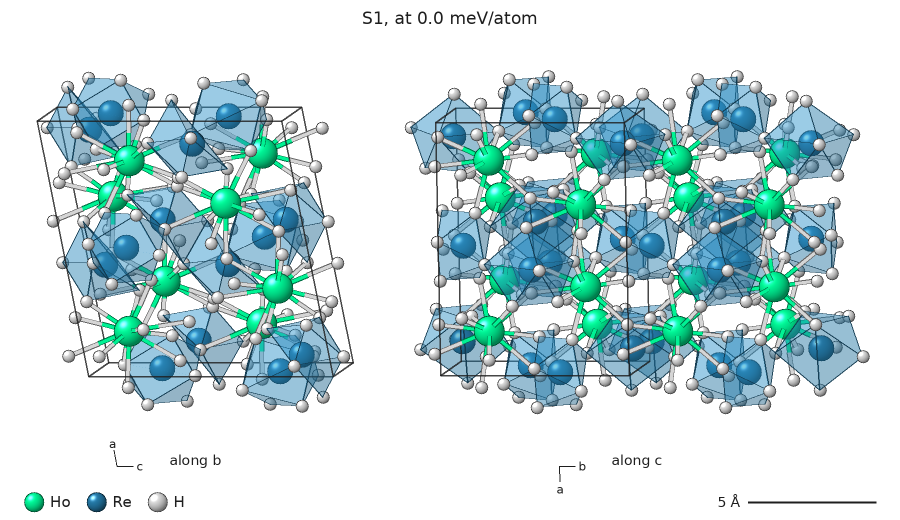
S1, at 0.0 meV/atom, seen along b (left) and along c (right), with its conventional cell outlined. Polyhedra are drawn round Re.

S2, with 46 atoms in the cell that was calculated:
P1; a 6.114, b 6.276, c 9.950, α 79.2, β 79.5, γ 72.9
Ho 0.138 0.179 0.220
Ho 0.777 0.875 0.999
Ho 0.618 0.887 0.499
Ho 0.131 0.408 0.665
Re 0.346 0.664 0.096
Re 0.623 0.189 0.229
Re 0.782 0.380 0.464
Re 0.630 0.221 0.729
Re 0.835 0.384 0.950
Re 0.081 0.911 0.588
H 0.022 0.185 0.866
H 0.433 0.464 0.755
H 0.533 0.245 0.567
H 0.583 0.934 0.259
H 0.769 0.370 0.289
H 0.253 0.937 0.435
H 0.364 0.441 0.237
H 0.565 0.698 0.165
H 0.886 0.495 0.077
H 0.849 0.985 0.288
H 0.248 0.769 0.247
H 0.427 0.199 0.374
H 0.059 0.697 0.148
H 0.494 0.141 0.107
H 0.540 0.582 0.434
H 0.103 0.275 0.984
H 0.855 0.144 0.088
H 0.833 0.613 0.368
H 0.779 0.539 0.799
H 0.228 0.763 0.949
H 0.148 0.793 0.746
H 0.059 0.386 0.416
H 0.286 0.464 0.031
H 0.599 0.962 0.789
H 0.755 0.483 0.619
H 0.058 0.751 0.476
H 0.881 0.767 0.650
H 0.007 0.549 0.885
H 0.332 0.941 0.042
H 0.628 0.246 0.904
H 0.913 0.086 0.457
H 0.318 0.699 0.594
H 0.573 0.636 0.953
H 0.263 0.061 0.615
H 0.381 0.190 0.819
H 0.922 0.043 0.737
Ho has 12 to 14 H at 2.20–2.69 Å (uncounted ones from 2.72); Re has 6 to 8 H at 1.65–1.99 Å (uncounted ones from 2.06); Re–Re contacts of 2.74 Å.
Volume 7.72 Å³/atom. Energy +4.1 meV/atom.
By those neighbours, the Ho polyhedra share corners, edges and faces with one another and form a three-dimensional network; the Re polyhedra share corners with one another and form chains. All the bonds between cations and anions together form a three-dimensional network.

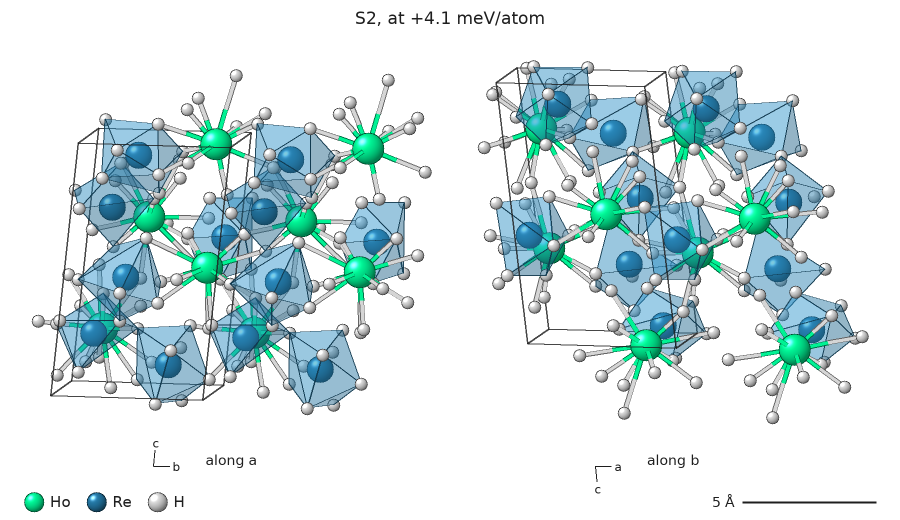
S2, at +4.1 meV/atom, seen along a (left) and along b (right), with its conventional cell outlined. Polyhedra are drawn round Re.

S3, with 46 atoms in the cell that was calculated:
P1; a 4.684, b 8.559, c 9.214, α 73.6, β 87.7, γ 74.3
Ho 0.743 0.778 0.967
Ho 0.382 0.449 0.797
Ho 0.725 0.779 0.485
Ho 0.396 0.433 0.315
Re 0.903 0.390 0.072
Re 0.181 0.836 0.713
Re 0.520 0.116 0.579
Re 0.906 0.382 0.587
Re 0.197 0.820 0.218
Re 0.206 0.112 0.890
H 0.641 0.315 0.019
H 0.776 0.256 0.216
H 0.888 0.085 0.961
H 0.544 0.736 0.747
H 0.868 0.964 0.581
H 0.186 0.480 0.018
H 0.946 0.715 0.747
H 0.299 0.984 0.556
H 0.889 0.511 0.187
H 0.120 0.186 0.049
H 0.180 0.280 0.207
H 0.572 0.524 0.073
H 0.518 0.016 0.794
H 0.826 0.507 0.890
H 0.205 0.710 0.090
H 0.245 0.708 0.889
H 0.525 0.083 0.407
H 0.018 0.981 0.823
H 0.750 0.198 0.658
H 0.882 0.263 0.791
H 0.740 0.197 0.452
H 0.560 0.711 0.214
H 0.854 0.904 0.135
H 0.139 0.507 0.541
H 0.993 0.688 0.292
H 0.368 0.957 0.059
H 0.841 0.517 0.690
H 0.188 0.243 0.483
H 0.274 0.244 0.705
H 0.554 0.499 0.553
H 0.378 0.929 0.293
H 0.848 0.464 0.397
H 0.249 0.724 0.584
H 0.289 0.708 0.395
H 0.485 0.174 0.944
H 0.957 0.957 0.298
Ho has 12 or 15 H at 2.22–2.71 Å (uncounted ones from 2.73); Re has 7 or 8 H at 1.65–1.96 Å.
Volume 7.41 Å³/atom. Energy +4.3 meV/atom.
By those neighbours, the Ho polyhedra share edges and faces with one another and form sheets; the Re polyhedra share corners and edges with one another and form chains. All the bonds between cations and anions together form a three-dimensional network.

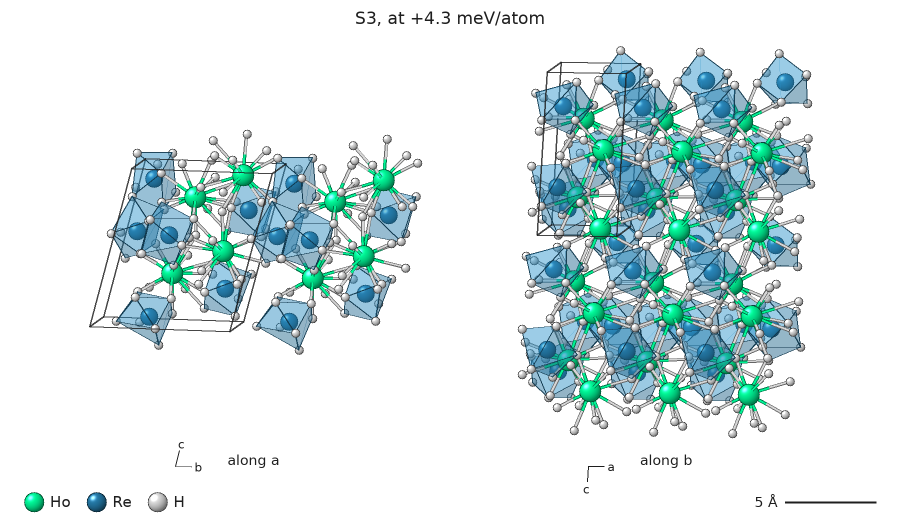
S3, at +4.3 meV/atom, seen along a (left) and along b (right), with its conventional cell outlined. Polyhedra are drawn round Re.

S4, with 46 atoms in the cell that was calculated:
P1; a 4.717, b 8.392, c 9.219, α 74.4, β 88.6, γ 75.2
Ho 0.755 0.793 0.966
Ho 0.387 0.442 0.782
Ho 0.743 0.789 0.469
Ho 0.405 0.425 0.315
Re 0.898 0.388 0.066
Re 0.177 0.838 0.711
Re 0.522 0.118 0.586
Re 0.910 0.387 0.576
Re 0.210 0.825 0.219
Re 0.192 0.098 0.894
H 0.618 0.326 0.012
H 0.769 0.259 0.214
H 0.856 0.072 0.928
H 0.338 0.967 0.555
H 0.212 0.683 0.871
H 0.187 0.468 0.002
H 0.234 0.712 0.593
H 0.879 0.975 0.575
H 0.912 0.519 0.172
H 0.017 0.304 0.777
H 0.184 0.280 0.196
H 0.583 0.529 0.072
H 0.382 0.968 0.063
H 0.816 0.509 0.886
H 0.206 0.707 0.095
H 0.532 0.731 0.756
H 0.541 0.104 0.406
H 0.248 0.884 0.891
H 0.656 0.251 0.671
H 0.040 0.062 0.737
H 0.760 0.218 0.482
H 0.569 0.711 0.219
H 0.862 0.902 0.147
H 0.160 0.502 0.542
H 0.038 0.677 0.303
H 0.022 0.171 0.047
H 0.816 0.531 0.674
H 0.186 0.231 0.496
H 0.528 0.051 0.798
H 0.572 0.515 0.522
H 0.390 0.948 0.282
H 0.882 0.458 0.385
H 0.902 0.747 0.736
H 0.294 0.738 0.400
H 0.425 0.196 0.949
H 0.980 0.972 0.292
Ho has 11 to 14 H at 2.18–2.65 Å (uncounted ones from 2.63); Re has 7 or 8 H at 1.64–1.92 Å.
Volume 7.38 Å³/atom. Energy +4.4 meV/atom.
By those neighbours, the Ho polyhedra share corners and edges with one another and form a three-dimensional network; the Re polyhedra share corners and edges with one another and form chains. All the bonds between cations and anions together form a three-dimensional network.

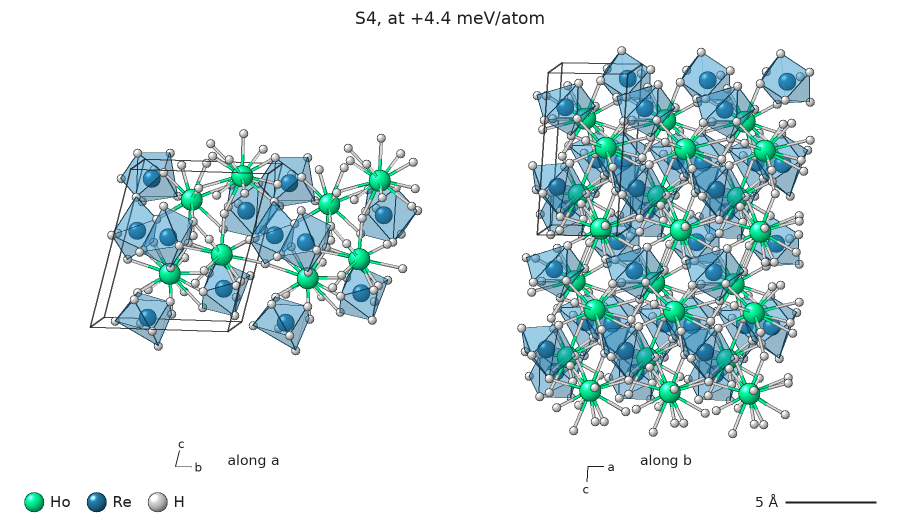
S4, at +4.4 meV/atom, seen along a (left) and along b (right), with its conventional cell outlined. Polyhedra are drawn round Re.

S5, with 46 atoms in the cell that was calculated:
P1; a 4.697, b 8.462, c 9.207, α 74.3, β 88.9, γ 74.6
Ho 0.745 0.778 0.964
Ho 0.402 0.436 0.794
Ho 0.735 0.786 0.482
Ho 0.400 0.434 0.313
Re 0.901 0.385 0.073
Re 0.188 0.832 0.715
Re 0.511 0.117 0.589
Re 0.908 0.382 0.580
Re 0.200 0.822 0.216
Re 0.190 0.109 0.891
H 0.624 0.313 0.029
H 0.786 0.256 0.225
H 0.841 0.109 0.921
H 0.551 0.735 0.748
H 0.871 0.973 0.592
H 0.179 0.473 0.004
H 0.951 0.712 0.744
H 0.320 0.974 0.556
H 0.909 0.514 0.179
H 0.015 0.321 0.792
H 0.195 0.278 0.201
H 0.578 0.521 0.079
H 0.369 0.953 0.056
H 0.798 0.506 0.893
H 0.206 0.706 0.091
H 0.254 0.697 0.887
H 0.571 0.092 0.414
H 0.019 0.963 0.836
H 0.672 0.236 0.682
H 0.155 0.158 0.682
H 0.737 0.235 0.486
H 0.561 0.712 0.214
H 0.861 0.912 0.127
H 0.151 0.500 0.555
H 0.993 0.691 0.290
H 0.056 0.169 0.057
H 0.797 0.525 0.676
H 0.203 0.237 0.474
H 0.527 0.031 0.802
H 0.566 0.506 0.524
H 0.384 0.936 0.288
H 0.885 0.462 0.390
H 0.257 0.721 0.584
H 0.293 0.714 0.395
H 0.444 0.184 0.957
H 0.963 0.960 0.297
Ho has 12 or 15 H at 2.21–2.69 Å (uncounted ones from 2.72); Re has 7 or 8 H at 1.65–1.93 Å (uncounted ones from 2.02).
Volume 7.37 Å³/atom. Energy +4.4 meV/atom.
By those neighbours, the Ho polyhedra share corners, edges and faces with one another and form a three-dimensional network; the Re polyhedra share corners and edges with one another and form chains. All the bonds between cations and anions together form a three-dimensional network.

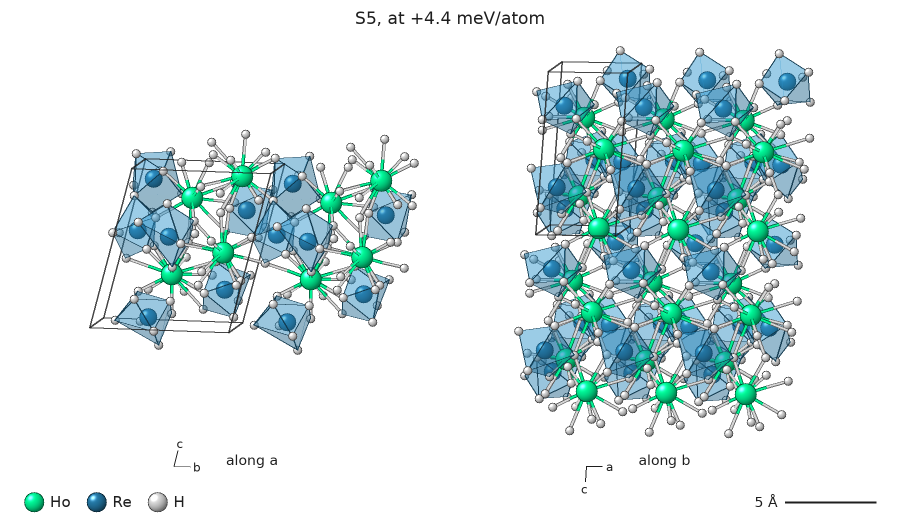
S5, at +4.4 meV/atom, seen along a (left) and along b (right), with its conventional cell outlined. Polyhedra are drawn round Re.

S6, with 46 atoms in the cell that was calculated:
P1; a 6.224, b 6.238, c 9.797, α 80.3, β 79.8, γ 73.3
Ho 0.097 0.215 0.209
Ho 0.775 0.895 0.971
Ho 0.580 0.904 0.500
Ho 0.092 0.418 0.678
Re 0.316 0.677 0.091
Re 0.593 0.193 0.226
Re 0.754 0.391 0.461
Re 0.597 0.239 0.723
Re 0.803 0.394 0.956
Re 0.048 0.923 0.587
H 0.611 0.255 0.898
H 0.404 0.483 0.752
H 0.496 0.270 0.560
H 0.093 0.895 0.089
H 0.737 0.380 0.285
H 0.218 0.954 0.434
H 0.383 0.465 0.236
H 0.078 0.618 0.180
H 0.216 0.734 0.936
H 0.813 0.989 0.285
H 0.250 0.785 0.244
H 0.388 0.212 0.367
H 0.373 0.916 0.004
H 0.549 0.940 0.259
H 0.517 0.593 0.431
H 0.998 0.177 0.886
H 0.836 0.156 0.090
H 0.804 0.627 0.368
H 0.797 0.605 0.820
H 0.881 0.069 0.733
H 0.100 0.802 0.751
H 0.026 0.400 0.418
H 0.286 0.455 0.031
H 0.534 0.610 0.947
H 0.726 0.490 0.624
H 0.034 0.768 0.467
H 0.853 0.775 0.636
H 0.065 0.415 0.931
H 0.536 0.710 0.151
H 0.468 0.133 0.104
H 0.888 0.095 0.453
H 0.279 0.709 0.590
H 0.861 0.525 0.076
H 0.226 0.073 0.619
H 0.357 0.205 0.818
H 0.565 0.977 0.770
Ho has 11 to 13 H at 2.21–2.64 Å (uncounted ones from 2.67); Re has 7 to 9 H at 1.65–2.00 Å; Re–Re contacts of 2.70 Å.
Volume 7.74 Å³/atom. Energy +5.0 meV/atom.
By those neighbours, the Ho polyhedra share corners and edges with one another and form a three-dimensional network; the Re polyhedra share corners and edges with one another and form chains. All the bonds between cations and anions together form a three-dimensional network.

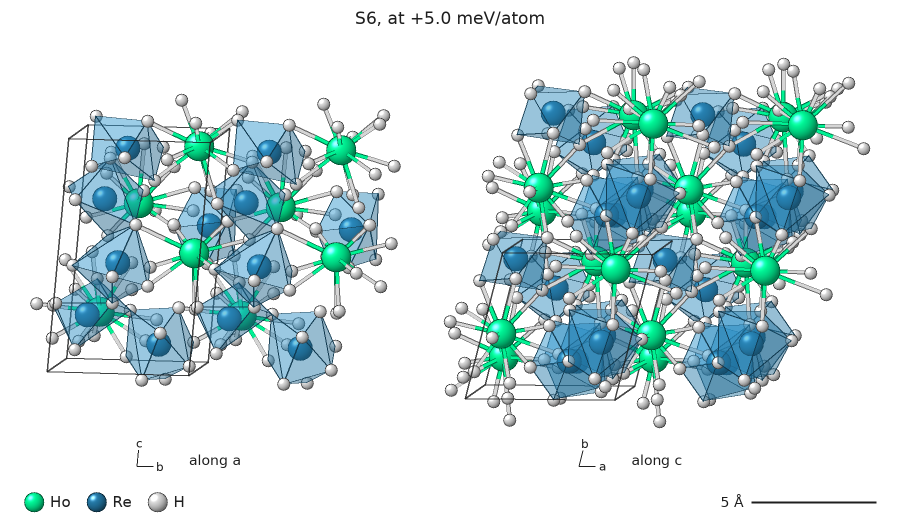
S6, at +5.0 meV/atom, seen along a (left) and along c (right), with its conventional cell outlined. Polyhedra are drawn round Re.

S7, with 46 atoms in the cell that was calculated:
P1; a 4.699, b 8.535, c 9.201, α 74.1, β 88.6, γ 74.3
Ho 0.754 0.770 0.944
Ho 0.406 0.449 0.771
Ho 0.738 0.788 0.468
Ho 0.425 0.425 0.307
Re 0.911 0.386 0.056
Re 0.201 0.836 0.698
Re 0.537 0.116 0.576
Re 0.927 0.384 0.566
Re 0.201 0.817 0.203
Re 0.213 0.102 0.887
H 0.641 0.312 0.008
H 0.800 0.253 0.207
H 0.850 0.152 0.889
H 0.564 0.733 0.730
H 0.889 0.970 0.570
H 0.183 0.479 0.987
H 0.973 0.711 0.728
H 0.319 0.988 0.543
H 0.905 0.516 0.162
H 0.142 0.178 0.045
H 0.201 0.286 0.187
H 0.580 0.516 0.062
H 0.528 0.028 0.782
H 0.816 0.500 0.874
H 0.199 0.699 0.082
H 0.262 0.711 0.875
H 0.565 0.101 0.396
H 0.023 0.995 0.792
H 0.687 0.241 0.664
H 0.082 0.304 0.759
H 0.777 0.216 0.473
H 0.559 0.713 0.184
H 0.844 0.871 0.142
H 0.167 0.504 0.533
H 0.033 0.675 0.293
H 0.024 0.996 0.024
H 0.826 0.522 0.667
H 0.204 0.235 0.481
H 0.469 0.194 0.919
H 0.582 0.508 0.514
H 0.395 0.931 0.268
H 0.894 0.457 0.375
H 0.265 0.732 0.563
H 0.330 0.710 0.377
H 0.457 0.978 0.032
H 0.971 0.956 0.286
Ho has 12 to 15 H at 2.17–2.68 Å (uncounted ones from 2.65); Re has 7 or 8 H at 1.65–1.93 Å.
Volume 7.42 Å³/atom. Energy +5.2 meV/atom.
By those neighbours, the Ho polyhedra share corners, edges and faces with one another and form a three-dimensional network; the Re polyhedra share corners with one another and form chains. All the bonds between cations and anions together form a three-dimensional network.

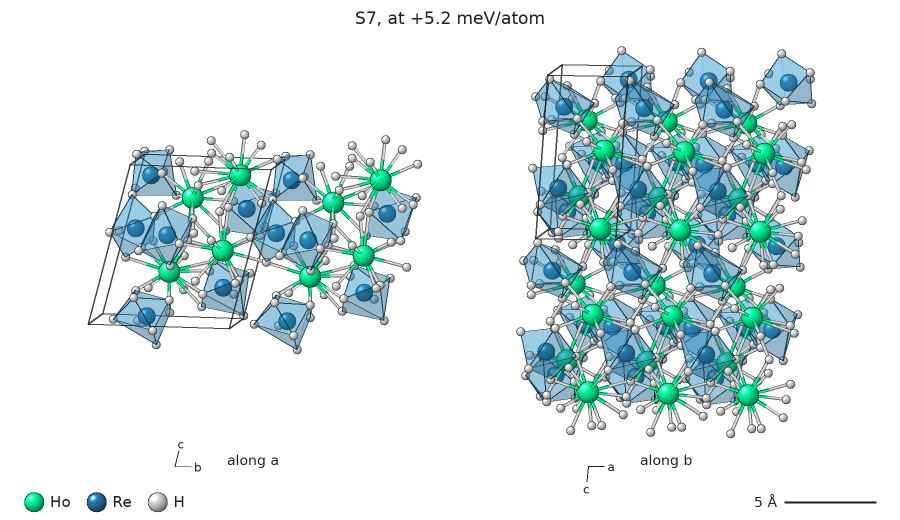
S7, at +5.2 meV/atom, seen along a (left) and along b (right), with its conventional cell outlined. Polyhedra are drawn round Re.

S8, with 46 atoms in the cell that was calculated:
P1; a 6.975, b 7.665, c 8.107, α 75.3, β 66.5, γ 63.2
Ho 0.574 0.811 0.688
Ho 0.310 0.417 0.755
Ho 0.565 0.393 0.200
Ho 0.187 0.026 0.254
Re 0.722 0.966 0.967
Re 0.989 0.164 0.933
Re 0.205 0.703 0.005
Re 0.800 0.423 0.465
Re 0.084 0.660 0.434
Re 0.285 0.192 0.508
H 0.499 0.978 0.931
H 0.789 0.944 0.753
H 0.517 0.196 0.953
H 0.769 0.251 0.397
H 0.168 0.719 0.569
H 0.023 0.193 0.513
H 0.087 0.293 0.721
H 0.906 0.900 0.465
H 0.828 0.660 0.421
H 0.748 0.472 0.674
H 0.117 0.522 0.031
H 0.246 0.726 0.780
H 0.187 0.193 0.987
H 0.436 0.497 0.943
H 0.462 0.133 0.628
H 0.951 0.623 0.658
H 0.695 0.275 0.627
H 0.936 0.055 0.798
H 0.700 0.561 0.298
H 0.998 0.374 0.258
H 0.528 0.586 0.536
H 0.760 0.746 0.931
H 0.233 0.932 0.911
H 0.902 0.776 0.085
H 0.326 0.701 0.340
H 0.911 0.398 0.969
H 0.746 0.324 0.904
H 0.874 0.112 0.160
H 0.321 0.950 0.532
H 0.341 0.217 0.282
H 0.039 0.809 0.234
H 0.562 0.086 0.391
H 0.438 0.704 0.024
H 0.198 0.548 0.220
H 0.570 0.868 0.158
H 0.305 0.425 0.476
Ho has 12 or 13 H at 2.21–2.68 Å (uncounted ones from 2.77); Re has 7 or 8 H at 1.64–1.91 Å; Re–Re contacts of 2.79 Å.
Volume 7.68 Å³/atom. Energy +5.3 meV/atom.
By those neighbours, the Ho polyhedra share corners and edges with one another and form a three-dimensional network; the Re polyhedra share corners and edges with one another and form chains. All the bonds between cations and anions together form a three-dimensional network.

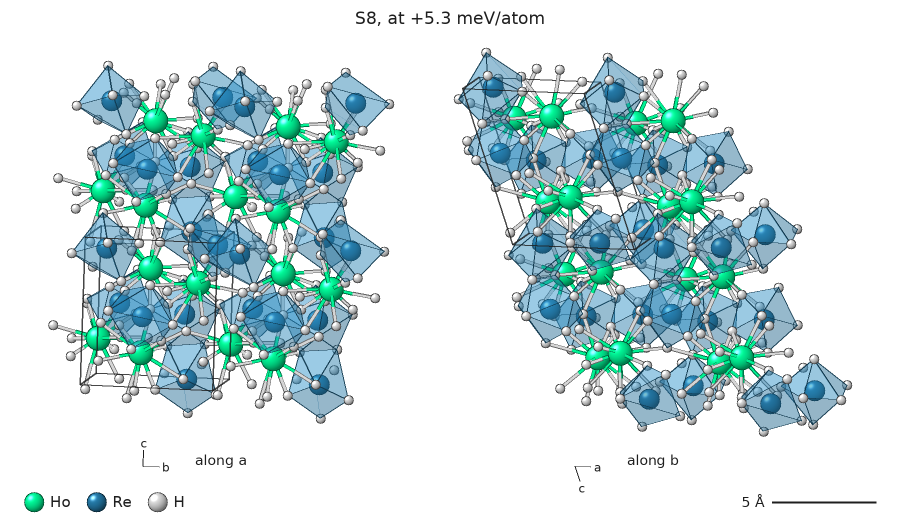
S8, at +5.3 meV/atom, seen along a (left) and along b (right), with its conventional cell outlined. Polyhedra are drawn round Re.

S9, with 46 atoms in the cell that was calculated:
P1; a 6.983, b 7.656, c 8.101, α 75.1, β 66.8, γ 63.2
Ho 0.577 0.807 0.687
Ho 0.323 0.406 0.760
Ho 0.566 0.392 0.200
Ho 0.180 0.023 0.263
Re 0.730 0.966 0.967
Re 0.994 0.163 0.935
Re 0.208 0.703 0.005
Re 0.802 0.421 0.466
Re 0.085 0.656 0.436
Re 0.288 0.190 0.509
H 0.528 0.002 0.887
H 0.842 0.906 0.761
H 0.516 0.195 0.983
H 0.769 0.249 0.397
H 0.309 0.422 0.478
H 0.025 0.193 0.516
H 0.095 0.291 0.724
H 0.172 0.712 0.572
H 0.905 0.896 0.468
H 0.752 0.468 0.675
H 0.123 0.519 0.031
H 0.247 0.722 0.781
H 0.201 0.176 0.989
H 0.444 0.501 0.941
H 0.471 0.128 0.624
H 0.953 0.618 0.659
H 0.702 0.269 0.628
H 0.915 0.078 0.798
H 0.699 0.561 0.299
H 0.998 0.374 0.260
H 0.529 0.581 0.539
H 0.745 0.748 0.945
H 0.234 0.929 0.901
H 0.903 0.769 0.084
H 0.200 0.547 0.221
H 0.929 0.390 0.981
H 0.758 0.340 0.904
H 0.873 0.110 0.160
H 0.320 0.949 0.534
H 0.336 0.218 0.284
H 0.325 0.698 0.344
H 0.562 0.083 0.389
H 0.432 0.714 0.030
H 0.039 0.807 0.234
H 0.555 0.883 0.153
H 0.829 0.658 0.422
Ho has 11 to 13 H at 2.21–2.67 Å (uncounted ones from 2.77); Re has 7 or 8 H at 1.63–1.91 Å; Re–Re contacts of 2.77 Å.
Volume 7.69 Å³/atom. Energy +5.3 meV/atom.
By those neighbours, the Ho polyhedra share corners and edges with one another and form a three-dimensional network; the Re polyhedra share corners and edges with one another and form chains. All the bonds between cations and anions together form a three-dimensional network.

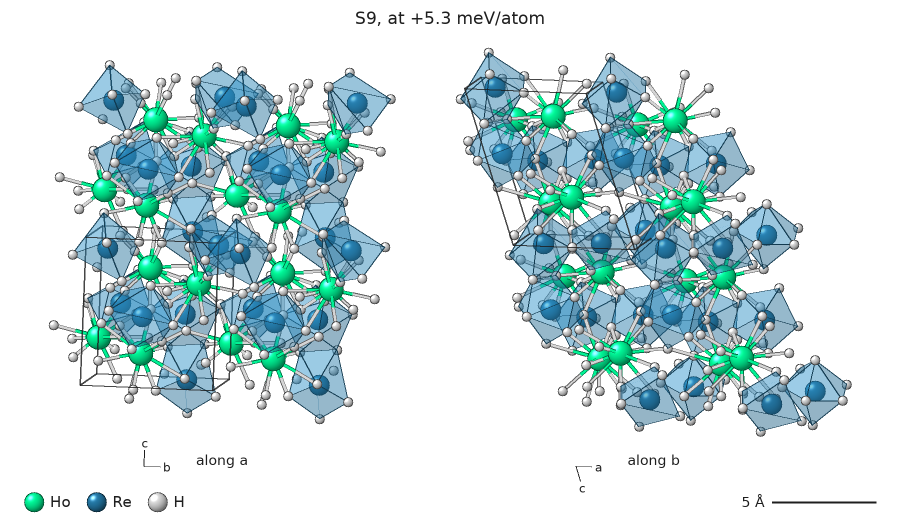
S9, at +5.3 meV/atom, seen along a (left) and along b (right), with its conventional cell outlined. Polyhedra are drawn round Re.

S10, with 46 atoms in the cell that was calculated:
P1; a 4.667, b 8.547, c 9.247, α 105.6, β 91.7, γ 104.8
Ho 0.468 0.224 0.961
Ho 0.141 0.560 0.801
Ho 0.468 0.226 0.481
Ho 0.124 0.568 0.314
Re 0.679 0.613 0.069
Re 0.965 0.166 0.713
Re 0.406 0.892 0.563
Re 0.685 0.614 0.580
Re 0.972 0.182 0.211
Re 0.675 0.894 0.878
H 0.022 0.695 0.026
H 0.917 0.753 0.217
H 0.985 0.894 0.971
H 0.706 0.274 0.746
H 0.202 0.049 0.603
H 0.317 0.503 0.008
H 0.305 0.302 0.737
H 0.780 0.959 0.563
H 0.586 0.505 0.193
H 0.531 0.763 0.993
H 0.487 0.718 0.196
H 0.877 0.477 0.071
H 0.569 0.022 0.773
H 0.665 0.502 0.886
H 0.070 0.293 0.085
H 0.033 0.294 0.888
H 0.539 0.959 0.422
H 0.010 0.022 0.824
H 0.041 0.746 0.552
H 0.874 0.757 0.765
H 0.182 0.862 0.408
H 0.712 0.290 0.204
H 0.232 0.097 0.125
H 0.324 0.499 0.557
H 0.304 0.314 0.283
H 0.675 0.036 0.057
H 0.645 0.489 0.692
H 0.559 0.745 0.453
H 0.451 0.756 0.711
H 0.915 0.490 0.543
H 0.680 0.079 0.287
H 0.626 0.512 0.393
H 0.981 0.252 0.568
H 0.988 0.297 0.388
H 0.331 0.898 0.921
H 0.078 0.045 0.291
Ho has 13 to 16 H at 2.25–2.70 Å (uncounted ones from 2.72); Re has 6 to 8 H at 1.64–1.91 Å (uncounted ones from 1.98).
Volume 7.43 Å³/atom. Energy +5.5 meV/atom.
By those neighbours, the Ho polyhedra share corners, edges and faces with one another and form a three-dimensional network; the Re polyhedra share corners with one another and form chains. All the bonds between cations and anions together form a three-dimensional network.

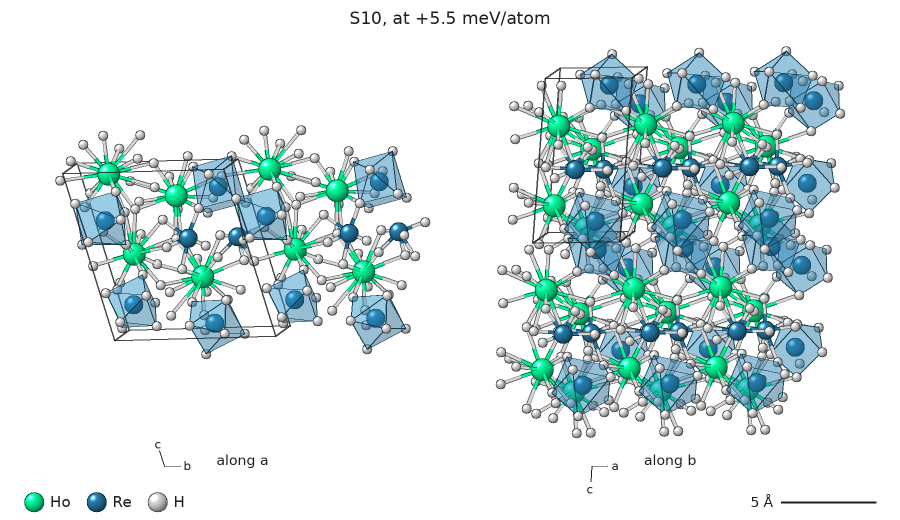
S10, at +5.5 meV/atom, seen along a (left) and along b (right), with its conventional cell outlined. Polyhedra are drawn round Re where four to nine neighbours enclose it.

S11, with 46 atoms in the cell that was calculated:
P1; a 6.995, b 7.632, c 8.098, α 75.0, β 67.0, γ 63.1
Ho 0.571 0.805 0.687
Ho 0.329 0.397 0.763
Ho 0.560 0.389 0.202
Ho 0.174 0.024 0.262
Re 0.723 0.965 0.975
Re 0.992 0.160 0.935
Re 0.204 0.701 0.005
Re 0.798 0.418 0.465
Re 0.078 0.656 0.437
Re 0.280 0.190 0.516
H 0.545 0.011 0.865
H 0.865 0.889 0.775
H 0.504 0.193 0.002
H 0.776 0.244 0.388
H 0.303 0.423 0.482
H 0.019 0.191 0.521
H 0.091 0.296 0.734
H 0.166 0.707 0.575
H 0.899 0.896 0.471
H 0.743 0.464 0.676
H 0.130 0.510 0.032
H 0.243 0.717 0.781
H 0.213 0.157 0.977
H 0.447 0.505 0.939
H 0.470 0.127 0.623
H 0.945 0.618 0.660
H 0.700 0.261 0.621
H 0.870 0.104 0.806
H 0.699 0.559 0.296
H 0.999 0.375 0.262
H 0.525 0.576 0.534
H 0.728 0.752 0.952
H 0.229 0.926 0.892
H 0.902 0.754 0.079
H 0.195 0.546 0.224
H 0.934 0.356 0.029
H 0.770 0.361 0.902
H 0.805 0.074 0.127
H 0.307 0.949 0.543
H 0.328 0.218 0.292
H 0.317 0.698 0.347
H 0.549 0.077 0.395
H 0.420 0.720 0.035
H 0.035 0.807 0.235
H 0.548 0.883 0.162
H 0.823 0.656 0.423
Ho has 10 to 12 H at 2.21–2.64 Å (uncounted ones from 2.70); Re has 7 or 8 H at 1.63–1.93 Å (uncounted ones from 2.01); Re–Re contacts of 2.76 Å.
Volume 7.68 Å³/atom. Energy +5.6 meV/atom.
By those neighbours, the Ho polyhedra share corners and edges with one another and form a three-dimensional network; the Re polyhedra share corners and edges with one another and form chains. All the bonds between cations and anions together form a three-dimensional network.

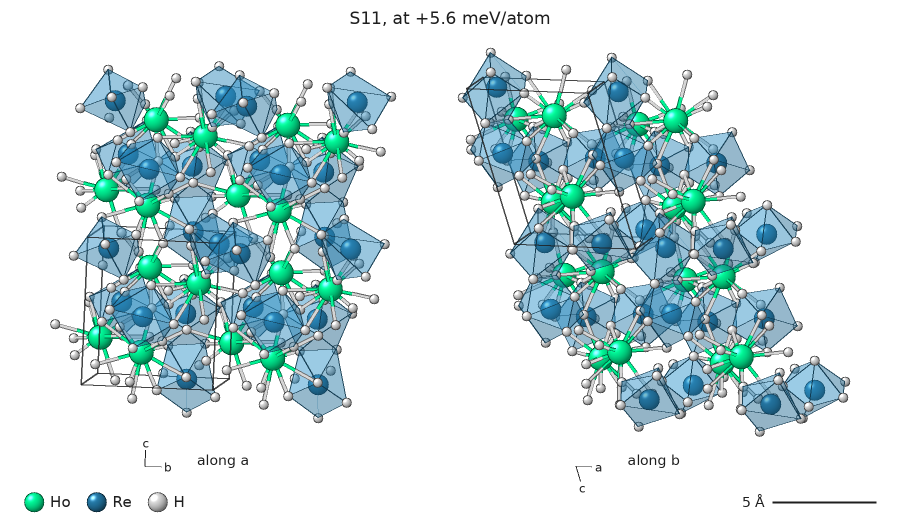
S11, at +5.6 meV/atom, seen along a (left) and along b (right), with its conventional cell outlined. Polyhedra are drawn round Re.

S12, with 46 atoms in the cell that was calculated:
P1; a 4.719, b 8.407, c 9.248, α 106.9, β 90.6, γ 104.6
Ho 0.476 0.222 0.941
Ho 0.156 0.589 0.803
Ho 0.502 0.222 0.473
Ho 0.136 0.574 0.299
Re 0.690 0.616 0.068
Re 0.977 0.169 0.704
Re 0.363 0.894 0.584
Re 0.724 0.632 0.570
Re 0.005 0.180 0.206
Re 0.713 0.893 0.888
H 0.038 0.700 0.036
H 0.917 0.760 0.218
H 0.054 0.870 0.899
H 0.722 0.280 0.732
H 0.157 0.017 0.535
H 0.332 0.507 0.004
H 0.319 0.299 0.720
H 0.694 0.014 0.547
H 0.595 0.517 0.198
H 0.523 0.763 0.990
H 0.505 0.735 0.195
H 0.866 0.468 0.068
H 0.208 0.022 0.731
H 0.692 0.502 0.883
H 0.106 0.297 0.086
H 0.064 0.318 0.871
H 0.342 0.879 0.398
H 0.866 0.102 0.873
H 0.108 0.679 0.602
H 0.676 0.673 0.771
H 0.969 0.785 0.495
H 0.729 0.266 0.174
H 0.290 0.113 0.129
H 0.379 0.497 0.571
H 0.320 0.322 0.288
H 0.886 0.963 0.076
H 0.813 0.467 0.613
H 0.543 0.738 0.469
H 0.378 0.861 0.780
H 0.804 0.856 0.694
H 0.708 0.072 0.277
H 0.701 0.494 0.393
H 0.009 0.244 0.552
H 0.986 0.316 0.377
H 0.488 0.988 0.001
H 0.118 0.053 0.296
Ho has 12 to 14 H at 2.20–2.70 Å (uncounted ones from 2.64); Re has 7 or 8 H at 1.65–1.96 Å (uncounted ones from 2.05).
Volume 7.35 Å³/atom. Energy +5.6 meV/atom.
By those neighbours, the Ho polyhedra share corners and edges with one another and form a three-dimensional network; the Re polyhedra share corners and edges with one another and form chains. All the bonds between cations and anions together form a three-dimensional network.

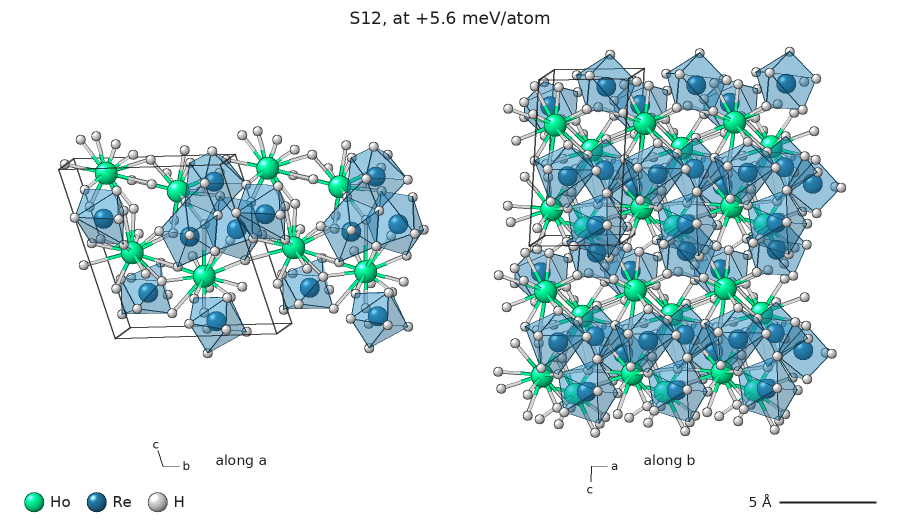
S12, at +5.6 meV/atom, seen along a (left) and along b (right), with its conventional cell outlined. Polyhedra are drawn round Re.

S13, with 46 atoms in the cell that was calculated:
P1; a 4.546, b 8.467, c 9.525, α 99.3, β 90.5, γ 105.4
Ho 0.625 0.181 0.922
Ho 0.344 0.560 0.772
Ho 0.667 0.246 0.490
Ho 0.309 0.593 0.291
Re 0.849 0.598 0.038
Re 0.127 0.169 0.707
Re 0.483 0.899 0.584
Re 0.851 0.624 0.546
Re 0.141 0.192 0.235
Re 0.987 0.866 0.809
H 0.216 0.622 0.010
H 0.095 0.748 0.162
H 0.243 0.786 0.876
H 0.902 0.297 0.735
H 0.268 0.034 0.549
H 0.497 0.471 0.974
H 0.479 0.302 0.745
H 0.835 0.038 0.567
H 0.731 0.514 0.178
H 0.746 0.739 0.918
H 0.639 0.718 0.133
H 0.937 0.429 0.065
H 0.332 0.004 0.748
H 0.874 0.489 0.875
H 0.227 0.319 0.115
H 0.142 0.234 0.884
H 0.510 0.933 0.416
H 0.852 0.125 0.110
H 0.183 0.744 0.666
H 0.200 0.961 0.958
H 0.158 0.784 0.472
H 0.940 0.336 0.277
H 0.386 0.127 0.124
H 0.495 0.496 0.513
H 0.481 0.335 0.286
H 0.041 0.990 0.177
H 0.804 0.498 0.668
H 0.690 0.785 0.474
H 0.652 0.765 0.681
H 0.071 0.495 0.500
H 0.828 0.080 0.303
H 0.808 0.587 0.366
H 0.164 0.249 0.409
H 0.188 0.289 0.578
H 0.770 0.956 0.918
H 0.326 0.077 0.310
Ho has 10 to 16 H at 2.16–2.76 Å (uncounted ones from 2.63); Re has 7 to 9 H at 1.64–2.00 Å; Re–Re contacts of 2.81 Å.
Volume 7.57 Å³/atom. Energy +5.7 meV/atom.
By those neighbours, the Ho polyhedra share corners, edges and faces with one another and form sheets; the Re polyhedra share corners and edges with one another and form isolated groups and chains. All the bonds between cations and anions together form a three-dimensional network.

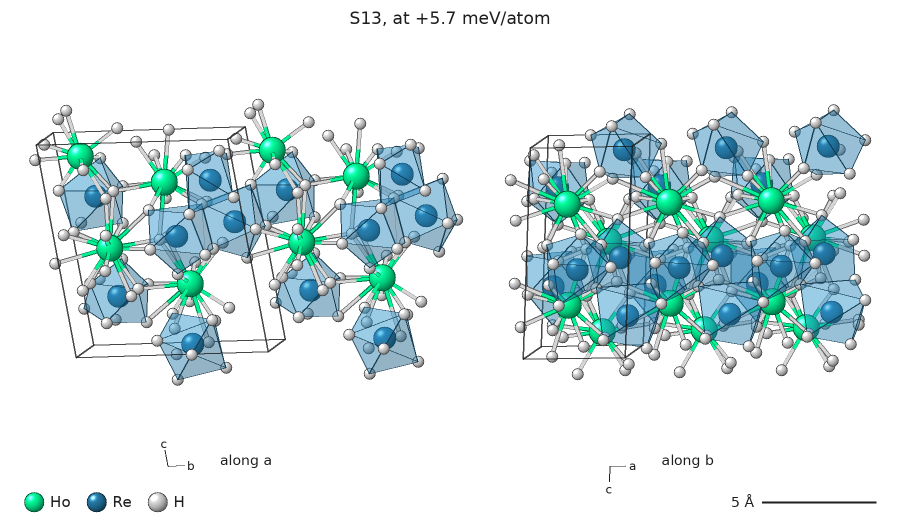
S13, at +5.7 meV/atom, seen along a (left) and along b (right), with its conventional cell outlined. Polyhedra are drawn round Re.

S14, with 46 atoms in the cell that was calculated:
P1; a 6.140, b 6.242, c 9.980, α 79.0, β 79.9, γ 73.0
Ho 0.122 0.192 0.220
Ho 0.758 0.893 0.997
Ho 0.593 0.904 0.500
Ho 0.112 0.419 0.668
Re 0.329 0.680 0.093
Re 0.609 0.203 0.226
Re 0.765 0.400 0.459
Re 0.616 0.238 0.724
Re 0.817 0.402 0.949
Re 0.086 0.948 0.590
H 0.374 0.191 0.812
H 0.412 0.477 0.751
H 0.520 0.260 0.563
H 0.580 0.943 0.254
H 0.754 0.388 0.285
H 0.208 0.899 0.427
H 0.351 0.455 0.233
H 0.548 0.715 0.162
H 0.082 0.292 0.985
H 0.832 0.002 0.293
H 0.234 0.782 0.243
H 0.409 0.209 0.367
H 0.045 0.711 0.144
H 0.478 0.154 0.106
H 0.518 0.594 0.430
H 0.005 0.200 0.871
H 0.840 0.158 0.088
H 0.802 0.639 0.363
H 0.615 0.263 0.899
H 0.209 0.780 0.946
H 0.058 0.775 0.738
H 0.031 0.428 0.406
H 0.271 0.478 0.028
H 0.765 0.565 0.798
H 0.735 0.501 0.616
H 0.935 0.769 0.562
H 0.918 0.095 0.726
H 0.994 0.562 0.887
H 0.312 0.960 0.039
H 0.553 0.655 0.950
H 0.927 0.115 0.449
H 0.304 0.717 0.586
H 0.866 0.514 0.076
H 0.236 0.143 0.543
H 0.611 0.968 0.779
H 0.243 0.952 0.709
Ho has 10 to 14 H at 2.17–2.65 Å (uncounted ones from 2.61); Re has 6 to 8 H at 1.65–1.99 Å (uncounted ones from 2.03); Re–Re contacts of 2.74 Å.
Volume 7.74 Å³/atom. Energy +6.2 meV/atom.
By those neighbours, the Ho polyhedra share corners and edges with one another and form a three-dimensional network; the Re polyhedra share corners with one another and form chains. All the bonds between cations and anions together form a three-dimensional network.

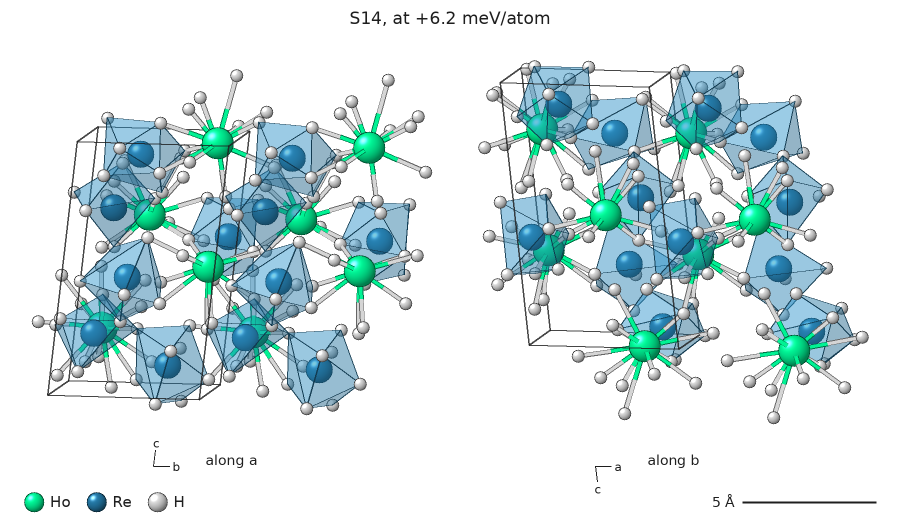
S14, at +6.2 meV/atom, seen along a (left) and along b (right), with its conventional cell outlined. Polyhedra are drawn round Re.

S15, with 46 atoms in the cell that was calculated:
P1; a 6.985, b 7.652, c 8.256, α 75.2, β 65.2, γ 63.2
Ho 0.574 0.839 0.656
Ho 0.263 0.472 0.721
Ho 0.566 0.408 0.176
Ho 0.168 0.043 0.248
Re 0.774 0.930 0.957
Re 0.013 0.171 0.916
Re 0.216 0.704 0.983
Re 0.794 0.439 0.452
Re 0.087 0.673 0.413
Re 0.284 0.207 0.486
H 0.525 0.927 0.989
H 0.813 0.748 0.857
H 0.572 0.155 0.973
H 0.759 0.267 0.386
H 0.307 0.440 0.448
H 0.014 0.208 0.502
H 0.082 0.302 0.700
H 0.138 0.779 0.536
H 0.925 0.408 0.950
H 0.739 0.494 0.657
H 0.084 0.558 0.009
H 0.282 0.742 0.756
H 0.223 0.203 0.950
H 0.394 0.466 0.950
H 0.458 0.163 0.599
H 0.944 0.642 0.635
H 0.667 0.306 0.620
H 0.969 0.059 0.784
H 0.697 0.571 0.288
H 0.995 0.386 0.246
H 0.524 0.610 0.518
H 0.731 0.737 0.082
H 0.241 0.939 0.949
H 0.691 0.030 0.779
H 0.197 0.575 0.198
H 0.887 0.138 0.143
H 0.766 0.322 0.885
H 0.935 0.823 0.119
H 0.322 0.964 0.509
H 0.330 0.237 0.263
H 0.331 0.717 0.303
H 0.564 0.109 0.366
H 0.493 0.672 0.946
H 0.901 0.913 0.391
H 0.596 0.969 0.162
H 0.835 0.669 0.399
Ho has 12 H at 2.20–2.62 Å (uncounted ones from 2.70); Re has 7 or 8 H at 1.63–1.93 Å; Re–Re contacts of 2.85 Å.
Volume 7.74 Å³/atom. Energy +6.2 meV/atom.
By those neighbours, the Ho polyhedra share corners and edges with one another and form a three-dimensional network; the Re polyhedra share corners with one another and form chains. All the bonds between cations and anions together form a three-dimensional network.

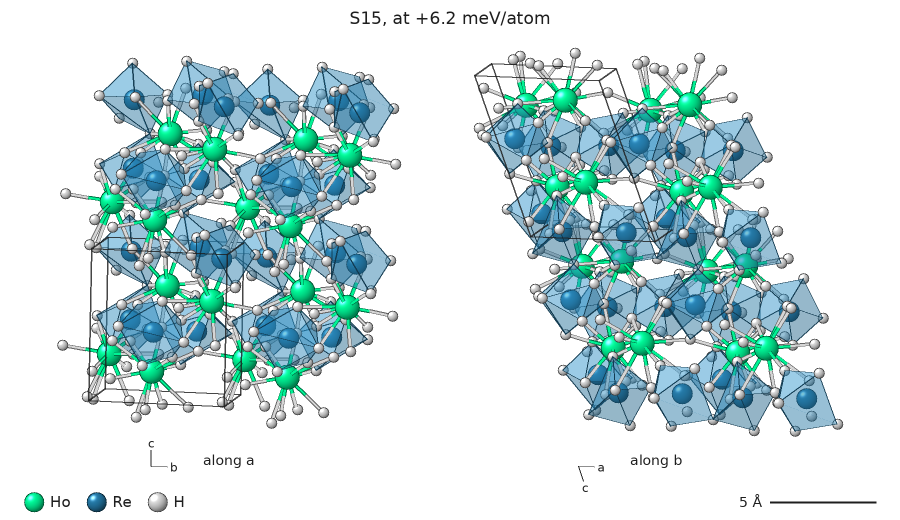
S15, at +6.2 meV/atom, seen along a (left) and along b (right), with its conventional cell outlined. Polyhedra are drawn round Re.

S16, with 46 atoms in the cell that was calculated:
P1; a 4.642, b 6.187, c 11.990, α 87.3, β 83.2, γ 88.7
Ho 0.996 0.203 0.906
Ho 0.883 0.183 0.534
Ho 0.423 0.695 0.414
Ho 0.501 0.704 0.038
Re 0.566 0.990 0.772
Re 0.044 0.688 0.860
Re 0.949 0.465 0.238
Re 0.479 0.178 0.126
Re 0.445 0.182 0.364
Re 0.872 0.663 0.606
H 0.767 0.888 0.882
H 0.112 0.199 0.224
H 0.415 0.051 0.489
H 0.939 0.622 0.468
H 0.489 0.092 0.898
H 0.181 0.420 0.342
H 0.167 0.002 0.369
H 0.132 0.859 0.571
H 0.355 0.335 0.476
H 0.199 0.959 0.774
H 0.651 0.634 0.238
H 0.305 0.947 0.165
H 0.451 0.089 0.651
H 0.754 0.521 0.873
H 0.075 0.835 0.973
H 0.865 0.140 0.725
H 0.213 0.112 0.051
H 0.533 0.339 0.003
H 0.053 0.696 0.290
H 0.592 0.519 0.573
H 0.640 0.045 0.232
H 0.725 0.388 0.367
H 0.423 0.741 0.844
H 0.274 0.479 0.826
H 0.996 0.660 0.137
H 0.796 0.361 0.121
H 0.562 0.744 0.692
H 0.067 0.538 0.978
H 0.439 0.242 0.775
H 0.747 0.017 0.063
H 0.291 0.452 0.159
H 0.116 0.654 0.710
H 0.143 0.478 0.585
H 0.734 0.016 0.372
H 0.744 0.463 0.694
H 0.688 0.845 0.533
Ho has 11 to 14 H at 2.16–2.67 Å (uncounted ones from 2.70); Re has 7 or 8 H at 1.65–1.96 Å (uncounted ones from 2.03); Re–Re contacts of 2.85 Å.
Volume 7.42 Å³/atom. Energy +6.4 meV/atom.
By those neighbours, the Ho polyhedra share corners, edges and faces with one another and form a three-dimensional network; the Re polyhedra share corners and edges with one another and form chains. All the bonds between cations and anions together form a three-dimensional network.

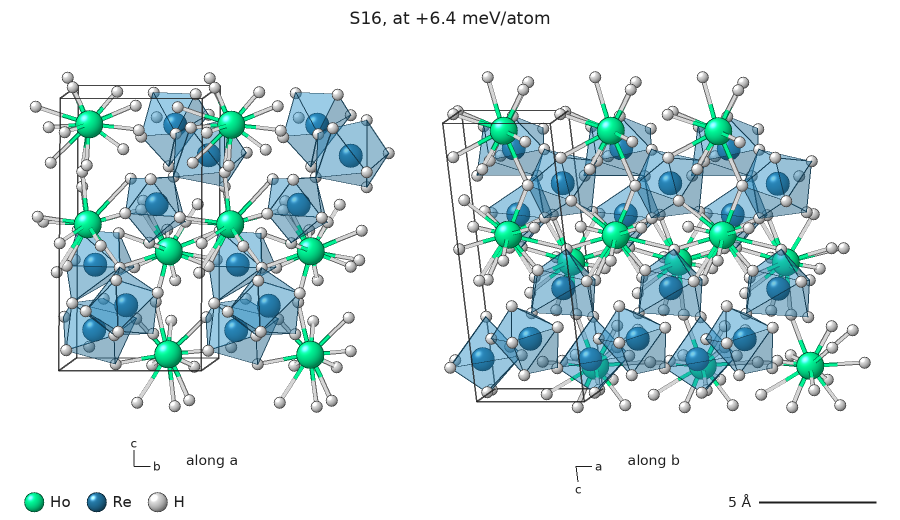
S16, at +6.4 meV/atom, seen along a (left) and along b (right), with its conventional cell outlined. Polyhedra are drawn round Re.

S17, with 46 atoms in the cell that was calculated:
P1; a 4.719, b 8.459, c 9.234, α 73.6, β 89.1, γ 73.9
Ho 0.771 0.779 0.941
Ho 0.425 0.429 0.780
Ho 0.728 0.783 0.477
Ho 0.411 0.426 0.306
Re 0.906 0.391 0.061
Re 0.198 0.833 0.695
Re 0.536 0.115 0.580
Re 0.920 0.381 0.568
Re 0.193 0.827 0.198
Re 0.195 0.101 0.882
H 0.630 0.314 0.024
H 0.808 0.253 0.213
H 0.832 0.149 0.910
H 0.562 0.728 0.726
H 0.886 0.974 0.565
H 0.161 0.497 0.990
H 0.974 0.705 0.726
H 0.321 0.987 0.544
H 0.907 0.506 0.178
H 0.174 0.279 0.942
H 0.208 0.278 0.186
H 0.587 0.527 0.072
H 0.525 0.027 0.787
H 0.784 0.511 0.883
H 0.198 0.688 0.096
H 0.271 0.703 0.871
H 0.568 0.106 0.398
H 0.308 0.891 0.991
H 0.720 0.223 0.676
H 0.015 0.978 0.801
H 0.767 0.229 0.479
H 0.554 0.733 0.178
H 0.844 0.903 0.120
H 0.140 0.513 0.532
H 0.995 0.699 0.284
H 0.118 0.060 0.079
H 0.864 0.484 0.699
H 0.199 0.238 0.477
H 0.237 0.248 0.698
H 0.573 0.514 0.530
H 0.391 0.934 0.268
H 0.870 0.464 0.378
H 0.255 0.735 0.556
H 0.338 0.697 0.367
H 0.496 0.084 0.983
H 0.970 0.954 0.293
Ho has 13 or 14 H at 2.19–2.69 Å (uncounted ones from 2.68); Re has 7 to 9 H at 1.65–1.99 Å (uncounted ones from 2.06).
Volume 7.37 Å³/atom. Energy +6.4 meV/atom.
By those neighbours, the Ho polyhedra share corners, edges and faces with one another and form a three-dimensional network; the Re polyhedra share corners and edges with one another and form chains. All the bonds between cations and anions together form a three-dimensional network.

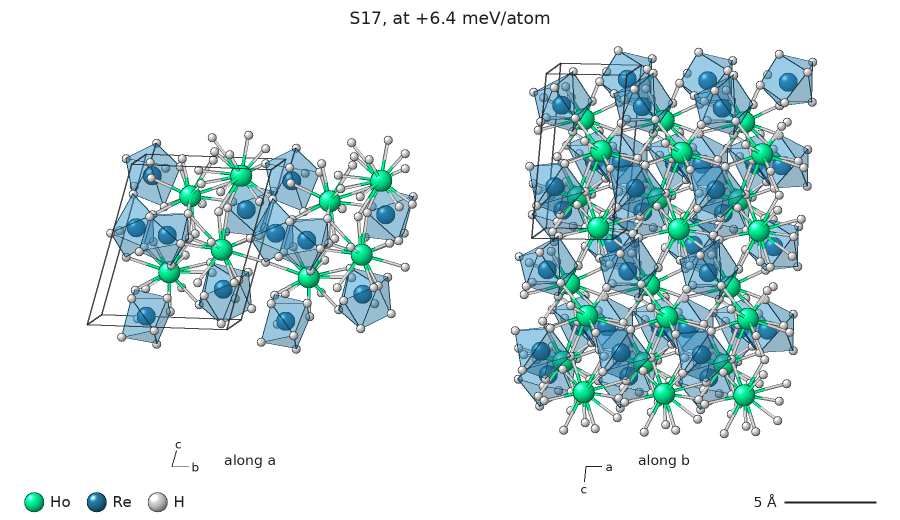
S17, at +6.4 meV/atom, seen along a (left) and along b (right), with its conventional cell outlined. Polyhedra are drawn round Re.

S18, with 46 atoms in the cell that was calculated:
P1; a 6.178, b 6.208, c 10.084, α 78.7, β 79.2, γ 73.3
Ho 0.803 0.851 0.807
Ho 0.148 0.162 0.994
Ho 0.137 0.389 0.514
Ho 0.618 0.890 0.325
Re 0.358 0.644 0.909
Re 0.836 0.357 0.776
Re 0.643 0.207 0.544
Re 0.807 0.370 0.280
Re 0.627 0.171 0.053
Re 0.091 0.900 0.409
H 0.861 0.971 0.106
H 0.564 0.570 0.263
H 0.758 0.462 0.441
H 0.103 0.374 0.752
H 0.648 0.218 0.717
H 0.146 0.767 0.569
H 0.581 0.606 0.769
H 0.308 0.435 0.846
H 0.517 0.092 0.937
H 0.030 0.135 0.711
H 0.249 0.735 0.761
H 0.835 0.572 0.641
H 0.360 0.919 0.843
H 0.897 0.479 0.894
H 0.451 0.452 0.572
H 0.571 0.922 0.104
H 0.856 0.118 0.909
H 0.405 0.162 0.639
H 0.442 0.206 0.199
H 0.261 0.758 0.055
H 0.261 0.948 0.263
H 0.615 0.942 0.593
H 0.573 0.684 0.976
H 0.041 0.354 0.167
H 0.537 0.253 0.387
H 0.265 0.052 0.443
H 0.035 0.437 0.301
H 0.324 0.684 0.410
H 0.074 0.676 0.959
H 0.739 0.374 0.117
H 0.924 0.032 0.558
H 0.091 0.758 0.286
H 0.367 0.420 0.050
H 0.900 0.741 0.452
H 0.833 0.613 0.184
H 0.925 0.066 0.281
Ho has 10 to 13 H at 2.19–2.65 Å (uncounted ones from 2.68); Re has 7 or 8 H at 1.64–1.96 Å (uncounted ones from 2.04); Re–Re contacts of 2.76 Å.
Volume 7.82 Å³/atom. Energy +6.6 meV/atom.
By those neighbours, the Ho polyhedra share corners and edges with one another and form a three-dimensional network; the Re polyhedra share corners with one another and form chains. All the bonds between cations and anions together form a three-dimensional network.

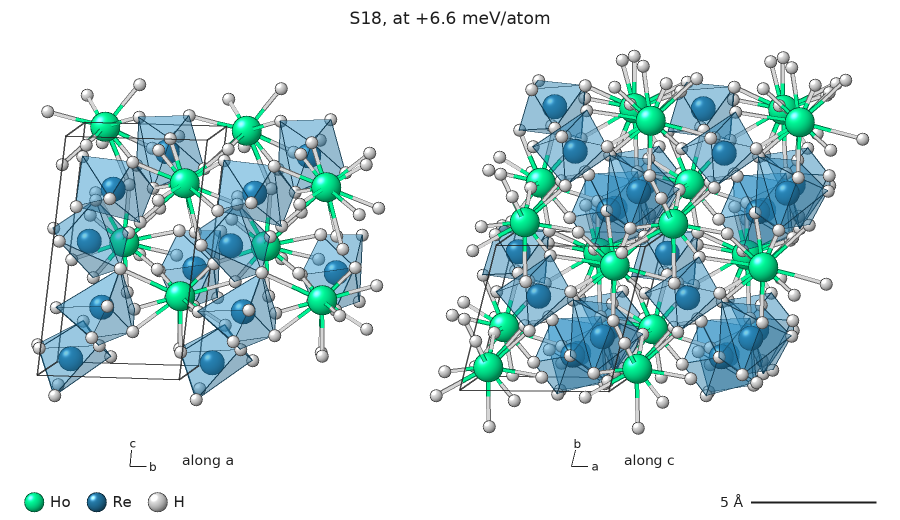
S18, at +6.6 meV/atom, seen along a (left) and along c (right), with its conventional cell outlined. Polyhedra are drawn round Re.

S19, with 46 atoms in the cell that was calculated:
P1; a 4.697, b 8.485, c 9.198, α 74.7, β 88.6, γ 74.4
Ho 0.728 0.775 0.966
Ho 0.359 0.449 0.790
Ho 0.694 0.792 0.482
Ho 0.383 0.430 0.321
Re 0.876 0.392 0.070
Re 0.165 0.839 0.715
Re 0.500 0.119 0.592
Re 0.881 0.388 0.579
Re 0.165 0.825 0.218
Re 0.183 0.104 0.897
H 0.607 0.317 0.020
H 0.763 0.254 0.215
H 0.826 0.150 0.934
H 0.522 0.724 0.739
H 0.852 0.976 0.587
H 0.857 0.513 0.186
H 0.783 0.505 0.889
H 0.279 0.991 0.556
H 0.817 0.897 0.142
H 0.210 0.243 0.003
H 0.159 0.288 0.204
H 0.525 0.737 0.191
H 0.235 0.712 0.890
H 0.547 0.523 0.077
H 0.176 0.706 0.095
H 0.138 0.498 0.010
H 0.526 0.100 0.413
H 0.391 0.965 0.789
H 0.691 0.228 0.682
H 0.005 0.303 0.776
H 0.734 0.222 0.485
H 0.493 0.028 0.007
H 0.963 0.988 0.829
H 0.123 0.507 0.549
H 0.975 0.688 0.298
H 0.098 0.032 0.088
H 0.784 0.528 0.680
H 0.170 0.243 0.495
H 0.457 0.177 0.799
H 0.530 0.505 0.539
H 0.356 0.938 0.286
H 0.843 0.470 0.390
H 0.203 0.744 0.574
H 0.308 0.700 0.387
H 0.930 0.717 0.744
H 0.936 0.954 0.310
Ho has 13 to 15 H at 2.21–2.69 Å (uncounted ones from 2.69); Re has 6 to 8 H at 1.65–1.94 Å.
Volume 7.40 Å³/atom. Energy +6.9 meV/atom.
By those neighbours, the Ho polyhedra share corners, edges and faces with one another and form a three-dimensional network; the Re polyhedra share corners and edges with one another and form chains. All the bonds between cations and anions together form a three-dimensional network.

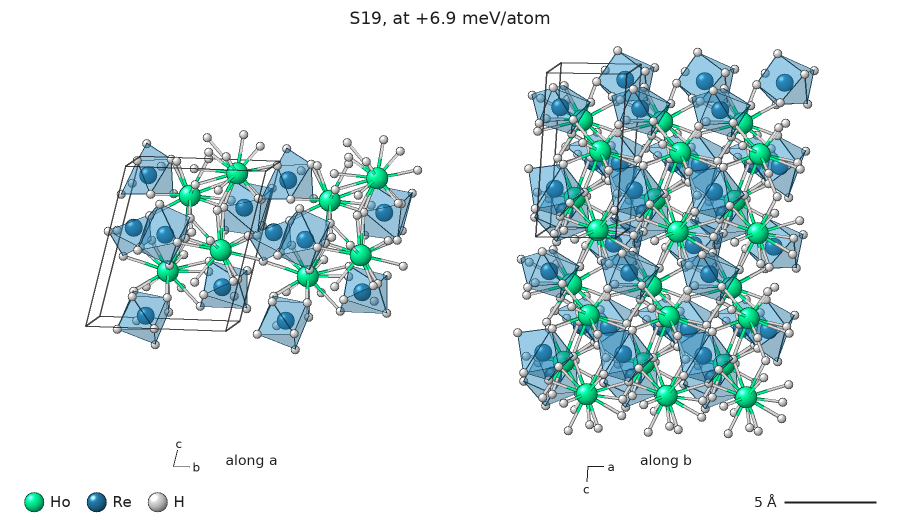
S19, at +6.9 meV/atom, seen along a (left) and along b (right), with its conventional cell outlined. Polyhedra are drawn round Re.

S20, with 46 atoms in the cell that was calculated:
P1; a 4.711, b 8.383, c 9.280, α 106.0, β 90.9, γ 104.8
Ho 0.491 0.220 0.945
Ho 0.152 0.588 0.801
Ho 0.502 0.212 0.471
Ho 0.164 0.564 0.297
Re 0.699 0.610 0.066
Re 0.986 0.167 0.702
Re 0.359 0.892 0.586
Re 0.724 0.618 0.567
Re 0.006 0.172 0.204
Re 0.710 0.887 0.888
H 0.043 0.703 0.033
H 0.931 0.743 0.218
H 0.055 0.866 0.899
H 0.729 0.276 0.734
H 0.132 0.008 0.539
H 0.337 0.510 0.003
H 0.323 0.301 0.711
H 0.706 0.009 0.555
H 0.591 0.491 0.181
H 0.521 0.760 0.993
H 0.524 0.728 0.197
H 0.897 0.472 0.067
H 0.233 0.037 0.736
H 0.697 0.498 0.883
H 0.104 0.287 0.080
H 0.087 0.311 0.869
H 0.356 0.893 0.403
H 0.858 0.092 0.862
H 0.036 0.792 0.676
H 0.641 0.678 0.762
H 0.018 0.757 0.480
H 0.730 0.259 0.175
H 0.285 0.100 0.125
H 0.370 0.498 0.554
H 0.327 0.309 0.282
H 0.876 0.956 0.076
H 0.713 0.470 0.654
H 0.548 0.747 0.483
H 0.385 0.863 0.781
H 0.990 0.520 0.533
H 0.710 0.064 0.276
H 0.666 0.508 0.382
H 0.006 0.242 0.550
H 0.988 0.306 0.372
H 0.488 0.978 0.002
H 0.118 0.043 0.294
Ho has 13 H at 2.22–2.68 Å (uncounted ones from 2.74); Re has 7 or 8 H at 1.66–1.98 Å.
Volume 7.37 Å³/atom. Energy +6.9 meV/atom.

S21, with 46 atoms in the cell that was calculated:
P1; a 4.630, b 6.180, c 12.004, α 92.2, β 94.0, γ 90.5
Ho 0.934 0.803 0.914
Ho 0.162 0.817 0.534
Ho 0.645 0.302 0.407
Ho 0.506 0.292 0.030
Re 0.421 0.012 0.769
Re 0.982 0.319 0.862
Re 0.078 0.535 0.241
Re 0.545 0.822 0.129
Re 0.626 0.817 0.367
Re 0.151 0.343 0.607
H 0.353 0.247 0.852
H 0.870 0.646 0.125
H 0.642 0.952 0.489
H 0.115 0.431 0.478
H 0.793 0.078 0.797
H 0.907 0.609 0.366
H 0.921 0.982 0.379
H 0.865 0.166 0.568
H 0.609 0.661 0.479
H 0.565 0.923 0.650
H 0.198 0.304 0.298
H 0.539 0.661 0.008
H 0.149 0.829 0.746
H 0.227 0.524 0.868
H 0.004 0.156 0.973
H 0.436 0.928 0.901
H 0.388 0.544 0.165
H 0.225 0.802 0.225
H 0.783 0.366 0.235
H 0.476 0.441 0.583
H 0.779 0.987 0.069
H 0.350 0.585 0.348
H 0.471 0.256 0.697
H 0.691 0.486 0.850
H 0.087 0.342 0.141
H 0.387 0.055 0.164
H 0.119 0.073 0.685
H 0.972 0.451 0.984
H 0.578 0.769 0.775
H 0.242 0.887 0.054
H 0.749 0.958 0.236
H 0.909 0.392 0.716
H 0.890 0.526 0.590
H 0.352 0.000 0.364
H 0.305 0.551 0.682
H 0.293 0.169 0.514
Ho has 9 to 14 H at 2.17–2.60 Å (uncounted ones from 2.69); Re has 7 to 9 H at 1.66–1.95 Å; Re–Re contacts of 2.85 Å.
Volume 7.44 Å³/atom. Energy +7.0 meV/atom.

S22, with 46 atoms in the cell that was calculated:
P1; a 4.537, b 8.491, c 9.439, α 99.8, β 90.3, γ 105.1
Ho 0.628 0.209 0.974
Ho 0.309 0.547 0.758
Ho 0.670 0.232 0.460
Ho 0.311 0.576 0.286
Re 0.843 0.592 0.029
Re 0.105 0.163 0.703
Re 0.478 0.893 0.576
Re 0.846 0.615 0.539
Re 0.140 0.193 0.222
Re 0.968 0.854 0.804
H 0.207 0.642 0.989
H 0.085 0.736 0.158
H 0.277 0.815 0.866
H 0.873 0.284 0.697
H 0.295 0.046 0.560
H 0.484 0.476 0.965
H 0.458 0.281 0.757
H 0.833 0.020 0.543
H 0.717 0.499 0.164
H 0.717 0.712 0.894
H 0.634 0.711 0.128
H 0.017 0.457 0.069
H 0.694 0.031 0.733
H 0.860 0.470 0.870
H 0.178 0.272 0.066
H 0.084 0.272 0.865
H 0.498 0.924 0.406
H 0.836 0.070 0.116
H 0.178 0.746 0.663
H 0.083 0.896 0.973
H 0.144 0.787 0.466
H 0.907 0.323 0.252
H 0.505 0.314 0.238
H 0.498 0.485 0.493
H 0.194 0.284 0.395
H 0.291 0.057 0.113
H 0.766 0.486 0.658
H 0.666 0.767 0.464
H 0.636 0.749 0.667
H 0.076 0.488 0.504
H 0.876 0.059 0.300
H 0.821 0.573 0.356
H 0.215 0.279 0.576
H 0.213 0.051 0.838
H 0.753 0.945 0.919
H 0.292 0.066 0.300
Ho has 13 or 15 H at 2.25–2.77 Å (uncounted ones from 2.72); Re has 7 or 8 H at 1.63–1.97 Å; Re–Re contacts of 2.86 Å.
Volume 7.51 Å³/atom. Energy +7.2 meV/atom.

S27, with 46 atoms in the cell that was calculated:
P-1; a 6.524, b 6.542, c 8.362, α 89.3, β 68.6, γ 88.1
Ho 2i 0.164 0.002 0.690
Ho 2i 0.664 0.494 0.676
Re 2i 0.350 0.991 0.280
Re 2i 0.762 0.742 0.994
Re 2i 0.854 0.497 0.282
H 2i 0.555 0.104 0.571
H 2i 0.924 0.716 0.132
H 2i 0.843 0.976 0.020
H 2i 0.939 0.277 0.128
H 2i 0.356 0.350 0.597
H 2i 0.460 0.358 0.027
H 2i 0.442 0.835 0.757
H 2i 0.959 0.650 0.388
H 2i 0.352 0.653 0.607
H 2i 0.172 0.171 0.227
H 2i 0.853 0.511 0.863
H 2i 0.128 0.896 0.429
H 2i 0.760 0.827 0.570
H 2i 0.058 0.651 0.590
H 2i 0.223 0.822 0.198
H 2i 0.291 0.492 0.874
H 2i 0.599 0.931 0.949
H 2i 0.556 0.793 0.195
Ho has 16 H at 2.31–2.75 Å (uncounted ones from 2.80); Re has 8 or 9 H at 1.66–1.88 Å.
Volume 7.22 Å³/atom. Energy +7.8 meV/atom.
By those neighbours, the Ho polyhedra share edges and faces with one another and form sheets; the Re polyhedra share corners and edges with one another and form chains. All the bonds between cations and anions together form a three-dimensional network.

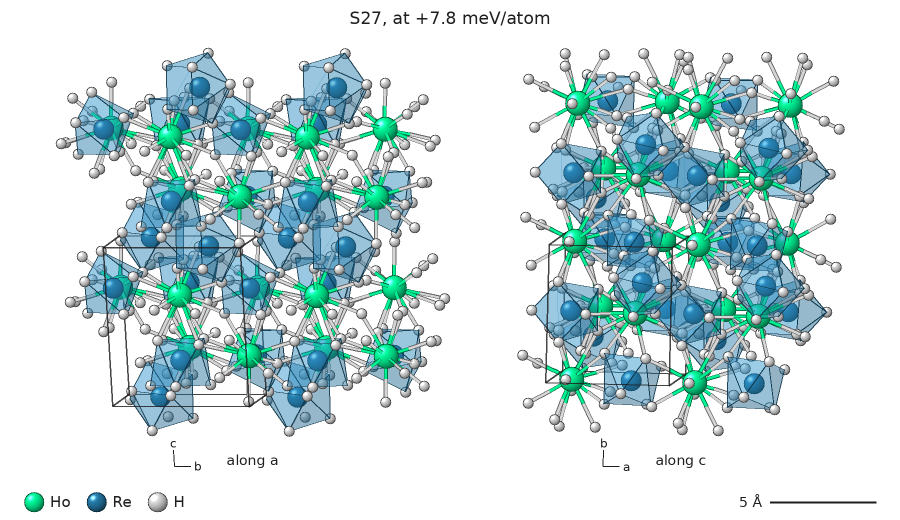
S27, at +7.8 meV/atom, seen along a (left) and along c (right), with its conventional cell outlined. Polyhedra are drawn round Re.

The lowest state's formation energy from the elements is -0.112 eV per atom. It lies at +114.7 meV/atom against the lowest mixture of the competing phases that were tried. At 0 K in this potential, Ho2Re3H18 is unstable against decomposition into HoH3, Re and H2. In this potential, at 100, 200, 300, 450 and 600 K Ho2Re3H18 is unstable, and would split into HoH3, Re and H2 gas; at 750 K it is unstable, and would split into Ho4H9, Re and H2 gas; at 900 K it is unstable, and would split into HoH2, Re and H2 gas.
